# Thermoelectric transport: Ca2GaBr3O10, polymorph S36

The bands are VASP's, in r²SCAN, with a Hubbard U where the polymorph has one.

The nominal charges in Ca2GaBr3O10 are Ca +2, Ga +1, Br +5 and O -2.

## Thermoelectric transport in Ca2GaBr3O10 (S36)

The values are those of state S36, which stands for the polymorph. The bands, and any rates of scattering, are those of the calculation of the carriers.

### From the bands alone

The Seebeck coefficient S is the mean entropy that a carrier takes with it, over its charge. It depends on how the time between collisions changes with energy, and not on its size, so with few carriers, all of one kind, the bands nearly settle it. Rigid bands are filled to each doping. Two simple models show how much it hangs on the scattering: one time for all carriers, and a rate in proportion to the density of states, as sound waves give. σ/τ is the conductivity for each second of that one time. A mean S is tr(σS)/tr σ, in which each direction counts by its conductivity, so off-diagonal terms can put it outside the three entries shown. The second model's rate can turn the sign of S, which is that model's doing and no prediction. Where heat excites about as many carriers as the doping gives, electrons and holes cancel in S, which then hangs on the gap and on the ratio of their times.

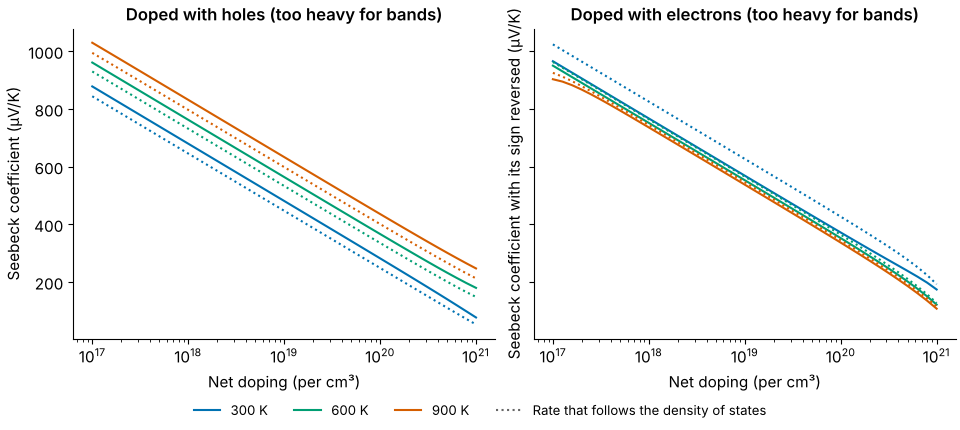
The Seebeck coefficient of Ca2GaBr3O10 (S36) from its bands alone, for grains side by side. Solid lines give every carrier the same time between collisions, and dotted ones a rate of scattering in proportion to the density of states. Where the carriers are too heavy for bands, the values are only formal.

With holes, which are too heavy for band transport, so that these are formal values, BoltzTraP2's sums give the following, with S in μV/K:

| T (K) | Net doping per cm³ | Fermi level into the band (eV) | S xx | S yy | S zz | Mean S | Mean S in the second model | σ/τ (S/(m s)) |
| --- | --- | --- | --- | --- | --- | --- | --- | --- |
| 300 | 10¹⁷ | −0.228 | +874 | +881 | +967 | +878 | +844 | 1.16×10¹⁴ |
| 300 | 3×10¹⁷ | −0.199 | +779 | +786 | +872 | +784 | +749 | 3.48×10¹⁴ |
| 300 | 10¹⁸ | −0.168 | +676 | +682 | +768 | +680 | +646 | 1.16×10¹⁵ |
| 300 | 3×10¹⁸ | −0.140 | +581 | +588 | +674 | +585 | +551 | 3.48×10¹⁵ |
| 300 | 10¹⁹ | −0.109 | +477 | +484 | +570 | +481 | +447 | 1.16×10¹⁶ |
| 300 | 3×10¹⁹ | −0.080 | +382 | +389 | +475 | +387 | +353 | 3.44×10¹⁶ |
| 300 | 10²⁰ | −0.048 | +278 | +285 | +369 | +282 | +249 | 1.11×10¹⁷ |
| 300 | 3×10²⁰ | −0.017 | +183 | +188 | +270 | +186 | +155 | 3.02×10¹⁷ |
| 300 | 10²¹ | +0.023 | +77 | +78 | +153 | +77 | +53 | 7.17×10¹⁷ |
| 600 | 10¹⁷ | −0.504 | +971 | +954 | +1020 | +961 | +930 | 5.72×10¹³ |
| 600 | 3×10¹⁷ | −0.447 | +877 | +860 | +925 | +866 | +835 | 1.72×10¹⁴ |
| 600 | 10¹⁸ | −0.385 | +773 | +756 | +821 | +763 | +732 | 5.72×10¹⁴ |
| 600 | 3×10¹⁸ | −0.328 | +678 | +661 | +727 | +668 | +637 | 1.71×10¹⁵ |
| 600 | 10¹⁹ | −0.266 | +575 | +558 | +623 | +564 | +533 | 5.71×10¹⁵ |
| 600 | 3×10¹⁹ | −0.209 | +480 | +463 | +528 | +470 | +439 | 1.70×10¹⁶ |
| 600 | 10²⁰ | −0.146 | +377 | +360 | +425 | +367 | +336 | 5.59×10¹⁶ |
| 600 | 3×10²⁰ | −0.086 | +286 | +266 | +330 | +274 | +243 | 1.60×10¹⁷ |
| 600 | 10²¹ | −0.015 | +195 | +170 | +229 | +180 | +149 | 4.58×10¹⁷ |
| 900 | 10¹⁷ | −0.797 | +1045 | +1017 | +1097 | +1030 | +995 | 4.23×10¹³ |
| 900 | 3×10¹⁷ | −0.711 | +952 | +923 | +1003 | +936 | +901 | 1.27×10¹⁴ |
| 900 | 10¹⁸ | −0.618 | +848 | +819 | +899 | +832 | +797 | 4.22×10¹⁴ |
| 900 | 3×10¹⁸ | −0.533 | +753 | +724 | +805 | +737 | +702 | 1.27×10¹⁵ |
| 900 | 10¹⁹ | −0.439 | +650 | +621 | +701 | +634 | +599 | 4.22×10¹⁵ |
| 900 | 3×10¹⁹ | −0.354 | +555 | +526 | +606 | +539 | +504 | 1.26×10¹⁶ |
| 900 | 10²⁰ | −0.260 | +452 | +423 | +503 | +436 | +401 | 4.17×10¹⁶ |
| 900 | 3×10²⁰ | −0.172 | +360 | +330 | +410 | +344 | +309 | 1.23×10¹⁷ |
| 900 | 10²¹ | −0.071 | +264 | +233 | +311 | +247 | +213 | 3.82×10¹⁷ |

With four different tenths of the k-points left out of the fit, the mean S at 300 K and 10¹⁹ holes per cm³ is +481.1, +481.5, +480.7 and +481.0.

With electrons, which are too heavy for band transport, so that these are formal values, BoltzTraP2's sums give the following, with S in μV/K:

| T (K) | Net doping per cm³ | Fermi level into the band (eV) | S xx | S yy | S zz | Mean S | Mean S in the second model | σ/τ (S/(m s)) |
| --- | --- | --- | --- | --- | --- | --- | --- | --- |
| 300 | 10¹⁷ | −0.245 | −990 | −862 | −837 | −966 | −1024 | 4.61×10¹² |
| 300 | 3×10¹⁷ | −0.217 | −895 | −768 | −742 | −871 | −929 | 1.38×10¹³ |
| 300 | 10¹⁸ | −0.186 | −791 | −664 | −638 | −767 | −826 | 4.61×10¹³ |
| 300 | 3×10¹⁸ | −0.157 | −697 | −569 | −544 | −673 | −731 | 1.38×10¹⁴ |
| 300 | 10¹⁹ | −0.126 | −593 | −465 | −440 | −569 | −627 | 4.61×10¹⁴ |
| 300 | 3×10¹⁹ | −0.097 | −499 | −370 | −344 | −475 | −532 | 1.38×10¹⁵ |
| 300 | 10²⁰ | −0.065 | −396 | −264 | −237 | −372 | −427 | 4.61×10¹⁵ |
| 300 | 3×10²⁰ | −0.033 | −302 | −164 | −133 | −280 | −327 | 1.40×10¹⁶ |
| 300 | 10²¹ | +0.014 | −186 | −46 | +5 | −174 | −193 | 5.58×10¹⁶ |
| 600 | 10¹⁷ | −0.504 | −957 | −881 | −857 | −950 | −963 | 5.30×10¹² |
| 600 | 3×10¹⁷ | −0.447 | −862 | −786 | −762 | −856 | −868 | 1.59×10¹³ |
| 600 | 10¹⁸ | −0.385 | −758 | −682 | −659 | −752 | −764 | 5.30×10¹³ |
| 600 | 3×10¹⁸ | −0.328 | −664 | −588 | −564 | −657 | −670 | 1.59×10¹⁴ |
| 600 | 10¹⁹ | −0.265 | −560 | −484 | −460 | −553 | −566 | 5.30×10¹⁴ |
| 600 | 3×10¹⁹ | −0.208 | −464 | −389 | −365 | −458 | −470 | 1.59×10¹⁵ |
| 600 | 10²⁰ | −0.144 | −359 | −283 | −259 | −352 | −364 | 5.33×10¹⁵ |
| 600 | 3×10²⁰ | −0.082 | −258 | −184 | −158 | −252 | −262 | 1.62×10¹⁶ |
| 600 | 10²¹ | +0.001 | −125 | −60 | −29 | −122 | −128 | 5.52×10¹⁶ |
| 900 | 10¹⁷ | −0.767 | −920 | −543 | −448 | −903 | −925 | 4.88×10¹² |
| 900 | 3×10¹⁷ | −0.681 | −839 | −788 | −721 | −837 | −847 | 1.44×10¹³ |
| 900 | 10¹⁸ | −0.588 | −737 | −730 | −667 | −736 | −745 | 4.81×10¹³ |
| 900 | 3×10¹⁸ | −0.503 | −642 | −639 | −576 | −642 | −650 | 1.44×10¹⁴ |
| 900 | 10¹⁹ | −0.409 | −539 | −536 | −473 | −538 | −546 | 4.81×10¹⁴ |
| 900 | 3×10¹⁹ | −0.323 | −443 | −442 | −378 | −443 | −451 | 1.44×10¹⁵ |
| 900 | 10²⁰ | −0.228 | −337 | −339 | −272 | −337 | −345 | 4.79×10¹⁵ |
| 900 | 3×10²⁰ | −0.136 | −236 | −246 | −172 | −236 | −244 | 1.42×10¹⁶ |
| 900 | 10²¹ | −0.015 | −106 | −165 | −48 | −108 | −116 | 4.39×10¹⁶ |

With four different tenths of the k-points left out of the fit, the mean S at 300 K and 10¹⁹ electrons per cm³ is −569.1, −569.0, −569.1 and −569.0.

### Limits

The error bar on a Seebeck coefficient from the bands alone is its largest change when a tenth of the k-points is left out of the fit. That covers the sampling alone, and not the functional or the model. Spin–orbit coupling is left out of S36, though heavy elements make up much of a band edge in the run that relaxed the cell, so that side's mass is uncertain. No Hubbard term is added. The moments were started opposed, as in the lowest of the calculated orders that fit this cell, and the cell ended with 4.0 μB. That state is kept at every temperature. That parts the two spins' edges by 4 meV for holes and 567 meV for electrons. Once heat disorders the moments both spins would count alike, which can double a band's effective density of states and add up to (k/e) ln 2 to the size of its Seebeck coefficient. Any open shell's filling is the one in which the run settled, and wasn't compared with others. No power factor is given. Moments that heat has disordered would scatter the carriers and change their bands, which this calculation leaves out. The holes are so heavy that they may hop, and the Seebeck coefficient of a band then doesn't apply. The electrons are so heavy that they may hop, and the Seebeck coefficient of a band then doesn't apply. The bands are taken as rigid, and as they are at 0 K. Whether the crystal can be doped so far, or survives these temperatures, isn't decided here.
